# Surface energies, cleavage and equilibrium shape: GeRh8Au3, polymorph F2-3

GeRh8Au3 is treated as an alloy, with no charges.

## Set-up

The slabs are cut from polymorph F2-3, as DFT relaxed it. Miller indices refer to the conventional Pm cell with a = 3.845, b = 3.846 and c = 47.308 Å, α = 90.0°, β = 90.1° and γ = 90.0°.

A face's energy γ is what it costs to make a unit of its area, found from a slab with two faces: γ = (E_slab − N e_crystal)/2A, where the slab has N atoms and A is the area of one side. It sets which faces a crystal shows, where it cleaves, and how much small particles or thin films pay for their surface.

The many faces and cuts are ranked first in PET-MAD, an open machine-learned potential trained on r²SCAN, with the D3 dispersion correction added. D3 alone treats Rh as Ag. The faces tried are the lattice's densest planes and those whose planes of atoms lie furthest apart. Each is cut between every two planes of atoms, through a plane whose atoms can be shared between the two sides, and along the path that breaks the weakest bonds, which needn't be flat. Every slab has the crystal's own composition. The lowest cuts are relaxed with their middle held, first in their own symmetry and then after a random shake of 0.1 Å.

## The ranking in PET-MAD

| Face | Spacing of lattice planes (Å) | Widest empty space between planes of atoms (Å) | Faces of its kind, with their opposites |
| --- | --- | --- | --- |
| (001) | 47.31 | 2.27 | 2 |
| (010) | 3.85 | 1.91 | 2 |
| (100) | 3.85 | 1.88 | 2 |
| (1 0 −1) | 3.83 | 0.15 | 2 |
| (011) | 3.83 | 0.15 | 4 |
| (101) | 3.83 | 0.15 | 2 |
| (1 0 −2) | 3.80 | 0.16 | 2 |
| (012) | 3.80 | 0.14 | 4 |
| (102) | 3.79 | 0.14 | 2 |
| (1 0 −3) | 3.74 | 0.13 | 2 |
| (110) | 2.72 | 1.33 | 4 |
| (1 1 12) | 2.24 | 1.08 | 4 |

(1 1 12) gave no usable slab, being too large or rejected as below.

For the cuts that were relaxed the program returned the following, with energies in J/m². Each relaxation has at most 90 steps, and a shake is kept only if it gains over 0.02 J/m² and 4%. A result is rejected if an atom moves over 3 Å, atoms come too close, the slab swells by 2.4 Å or its surface energy falls below −0.03 J/m², which may also drop a real reconstruction. Broken bonds are counted for one surface cell, whose area is given. A bond's cutoff is put in the widest gap among that pair's distances in the crystal, between 1.15 and 1.4 times the shortest, which gives 3.47 Å for Au–Au, 3.58 Å for Au–Rh, 3.26 Å for Ge–Rh and 3.33 Å for Rh–Rh.

| Face | Atoms | Area (Å²) | Like sides | Broken bonds | Largest move (Å) | As cut | Relaxed | Shaken |
| --- | --- | --- | --- | --- | --- | --- | --- | --- |
| (001) | 48 | 14.8 | no | 8 Au–Au | 0.04 | 1.217 | 1.213 | 1.213 |
| (001) | 48 | 14.8 | no | 8 Au–Au | 0.04 | 1.224 | 1.221 | 1.221 |
| (001) | 48 | 14.8 | no | 8 Au–Au | 0.03 | 1.242 | 1.240 | 1.240 |
| (001) | 48 | 14.8 | no | 8 Au–Au | 0.05 | 1.290 | 1.284 | 1.285 |
| (110) | 192 | 257.3 | no | 32 Au–Au, 6 Au–Rh, 82 Rh–Rh, 22 Ge–Rh | 0.73 | 2.553 | 2.389 | 2.389 |
| (110) | 192 | 257.3 | no | 22 Ge–Rh, 32 Au–Au, 82 Rh–Rh, 6 Au–Rh | 0.76 | 2.554 | 2.390 | 2.390 |
| (010) | 144 | 181.9 | no | 22 Au–Au, 3 Au–Rh, 15 Ge–Rh, 55 Rh–Rh | 0.92 | 2.522 | 2.391 | 2.391 |
| (100) | 144 | 181.9 | no | 55 Rh–Rh, 15 Ge–Rh, 22 Au–Au, 3 Au–Rh | 0.93 | 2.522 | 2.392 | 2.392 |
| (010) | 144 | 181.9 | no | 22 Au–Au, 3 Au–Rh, 15 Ge–Rh, 55 Rh–Rh | 0.94 | 2.524 | 2.392 | 2.392 |
| (100) | 144 | 181.9 | no | 15 Ge–Rh, 22 Au–Au, 3 Au–Rh, 55 Rh–Rh | 0.97 | 2.525 | 2.393 | 2.393 |
| (1 0 −1) | 144 | 182.5 | no | 24 Au–Au, 3 Au–Rh, 55 Rh–Rh, 15 Ge–Rh | 0.85 | 2.543 | 2.408 | 2.408 |
| (011) | 144 | 182.5 | no | 15 Ge–Rh, 55 Rh–Rh, 24 Au–Au, 3 Au–Rh | 0.83 | 2.545 | 2.408 | 2.408 |
| (101) | 144 | 182.5 | no | 15 Ge–Rh, 55 Rh–Rh, 24 Au–Au, 3 Au–Rh | 0.83 | 2.545 | 2.408 | 2.408 |
| (011) | 144 | 182.5 | no | 57 Rh–Rh, 15 Ge–Rh, 3 Au–Rh, 22 Au–Au | 0.81 | 2.571 | 2.428 | 2.428 |
| (101) | 144 | 182.5 | no | 57 Rh–Rh, 15 Ge–Rh, 3 Au–Rh, 22 Au–Au | 0.80 | 2.571 | 2.428 | 2.428 |
| (1 0 −1) | 144 | 182.5 | no | 57 Rh–Rh, 22 Au–Au, 3 Au–Rh, 15 Ge–Rh | 0.84 | 2.570 | 2.429 | 2.429 |
| (1 0 −2) | 144 | 184.3 | no | 59 Rh–Rh, 24 Au–Au, 3 Au–Rh, 15 Ge–Rh | 0.76 | 2.613 | 2.455 | 2.455 |
| (102) | 144 | 184.3 | no | 59 Rh–Rh, 15 Ge–Rh, 24 Au–Au, 3 Au–Rh | 0.73 | 2.614 | 2.457 | 2.457 |
| (012) | 144 | 184.3 | no | 59 Rh–Rh, 15 Ge–Rh, 24 Au–Au, 3 Au–Rh | 0.74 | 2.615 | 2.457 | 2.457 |
| (110) | 192 | 257.3 | no | 82 Rh–Rh, 22 Ge–Rh, 6 Au–Rh, 32 Au–Au | 0.28 | 2.541 | 2.459 | 2.459 |
| (1 0 −3) | 144 | 187.2 | no | 24 Au–Au, 3 Au–Rh, 59 Rh–Rh, 19 Ge–Rh | 0.68 | 2.650 | 2.470 | 2.470 |
| (1 0 −3) | 144 | 187.2 | no | 19 Ge–Rh, 24 Au–Au, 3 Au–Rh, 59 Rh–Rh | 0.68 | 2.661 | 2.477 | 2.477 |
| (1 0 −2) | 144 | 184.3 | no | 28 Au–Au, 3 Au–Rh, 55 Rh–Rh, 15 Ge–Rh | 0.51 | 2.568 | 2.480 | 2.480 |
| (012) | 144 | 184.3 | no | 15 Ge–Rh, 55 Rh–Rh, 28 Au–Au, 3 Au–Rh | 0.52 | 2.570 | 2.482 | 2.482 |
| (102) | 144 | 184.3 | no | 15 Ge–Rh, 55 Rh–Rh, 28 Au–Au, 3 Au–Rh | 0.52 | 2.571 | 2.483 | 2.483 |

A face's best cut is its lowest, though a tie within 5% goes to one with like sides, and then to the one with fewest atoms. The whole ranking took 15 minutes on a machine with 16 CPU cores.

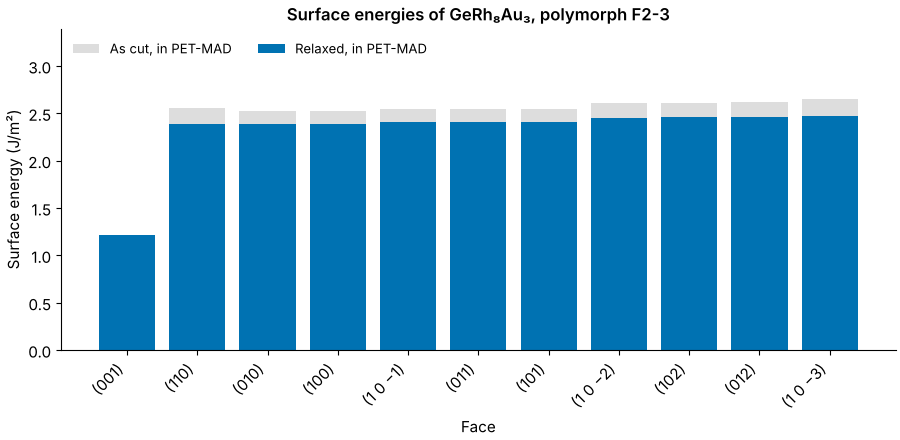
The energy of each face's best cut, before and after relaxing in PET-MAD.

## The equilibrium shape

By Wulff's construction, the shape of least surface energy for its volume has each face at a distance from the centre in proportion to its γ. A face whose plane lies outside the others' doesn't appear. Where a slab's sides differ, both get their mean energy.

| Face | γ (J/m²) | Share of the area |
| --- | --- | --- |
| (001) | 1.213 | 48% |
| (110) | 2.389 | 25% |
| (010) | 2.391 | 3% |
| (100) | 2.392 | 3% |
| (1 0 −1) | 2.408 | 3% |
| (011) | 2.408 | 7% |
| (101) | 2.408 | 3% |
| (1 0 −2) | 2.455 | none |
| (102) | 2.457 | 2% |
| (012) | 2.457 | 4% |
| (1 0 −3) | 2.470 | 3% |

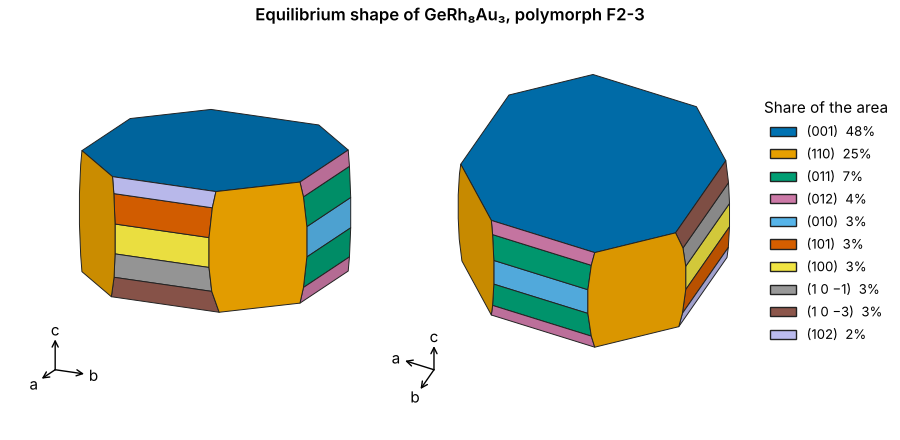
The equilibrium shape by Wulff's construction from PET-MAD's surface energies, seen from two directions. Faces that symmetry makes equal share a colour with their opposites, and the arrows are the cell's edges. It lacks (1 1 12), which gave no usable slab.

The mean over the area is Σ share × γ = 1.827 J/m², and the faces' spread about it is 33% of that. With the distances in units of γ, the shape has an area of 74.31 and a volume of 45.26, so its shape factor A/V^(2/3) is 5.85, against (36π)^(1/3) = 4.84 for a sphere. The crystal has 14.57 Å³ an atom, so a particle whose volume is that of a cube of side L has a surface energy per atom of 114.04 meV/Å² × 5.85 × 14.57 Å³/L, which is 195 meV for 5 nm, 49 meV for 20 nm and 10 meV for 100 nm.

## The slabs' thickness

Low cuts are relaxed again in PET-MAD, and then with more repeats and a deeper skin of free atoms. They aren't shaken, so they can lie above the ranking's values. It returned:

| Face | Atoms | Thickness (Å) | Energy (eV) | Crystal's energy per atom (eV) | γ (J/m²) |
| --- | --- | --- | --- | --- | --- |
| (001) | 48 | 45.09 | −300.3687 | −6.304320 | 1.2127 |
| (001) | 96 | 92.40 | −602.9802 | −6.304320 | 1.2105 |
| (001) | 144 | 139.70 | −905.5868 | −6.304320 | 1.2109 |

## Result

No slab was finished in DFT. In PET-MAD the lowest face is (001) at 1.21 J/m². Its cut breaks 8 Au–Au bonds in each surface cell. Making two such faces takes 2γ = 2.43 J/m², or 151 meV/Å². In PET-MAD the 11 faces run from 1.21 to 2.47 J/m².

By PET-MAD's energies the equilibrium crystal has the most area on (001) (48% of its area), (110) (25%) and (011) (7%), with a mean of 1.83 J/m².

## Limits

The faces are clean, in vacuum and at 0 K, and have the crystal's own composition. A rearrangement that one shake missed, a reconstruction in a larger cell, another termination or adsorbed molecules could lower them. The shape lacks (1 1 12), which gave no usable slab and might take a share of it. (001) has no DFT value, since its run didn't finish. PET-MAD's values have no error bar. Spin–orbit coupling is left out, though it is strong in Au.
